# Growing a film: the amorphous limit and substrates: Al5Bi2Cl21, polymorph F1

The nominal charges in Al5Bi2Cl21 are Al +3, Bi +3 and Cl -1.

Five copies of S1, of 112 atoms each, were melted in the learned potential at 1200 K, which is superheated and no melting point, and held there for 8 ps. Each liquid was relaxed as it stood, and also cooled from 900 to 240 K at 20.6 K/ps and then relaxed.

To melt it, the crystal was expanded and heated in steps. The slowest element's mean square displacement in each step, as the median of the five, and then in each held liquid over its second half:
```
1200 K  4.16 Å²
in the liquids: 1.9 4.7 4.8 6.8 4.6 Å²
```

Energies in meV/atom at 0 K. Strongest Bragg peak (S1 has 0.92; above 0.5 not counted as a glass). Share of the nominal anions bonded to another one.
```
melt  quench   E - E(S1)  V/V(S1)  Bragg peak  paired anions
   1  at once      +43.1     1.32        0.13           0.00  one element hardly moved, left out
   2  at once      +38.0     1.23        0.21           0.00
   3  at once      +46.4     1.28        0.17           0.00
   4  at once      +42.9     1.23        0.24           0.00
   5  at once      +49.9     1.28        0.18           0.00
   1  cooled       +32.7     1.29        0.16           0.00  one element hardly moved, left out
   2  cooled       +35.5     1.26        0.15           0.00
   3  cooled       +35.0     1.25        0.19           0.00
   4  cooled       +37.1     1.30        0.14           0.00
   5  cooled       +32.8     1.29        0.13           0.00
at once: 4 glasses, lowest +38.0, mean +44.3, standard deviation 5.1
cooled: 4 glasses, lowest +32.8, mean +35.1, standard deviation 1.8
```

The samples are small and were cooled in picoseconds, so a real amorphous film would lie lower, and the limit is an upper bound. The standard deviation is between melts, and leaves out the error of the potential. Only lattices were compared, with nothing calculated of the interface or of reactions at it. Matches in large cells often arise by chance.

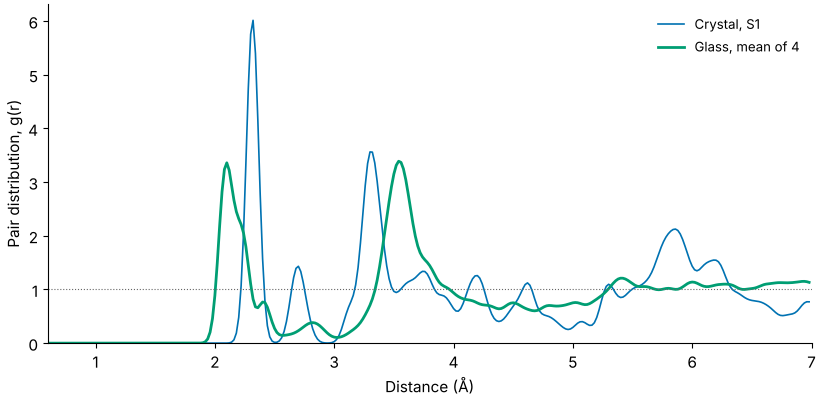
The pair distribution of all atoms in S1 and in the cooled glasses, broadened by 0.05 Å.

Each close polymorph's matches follow. Planes are indexed in the conventional cell on the first line, and a positive strain stretches the film.

```
F1: P1, a b c 10.136 10.767 13.074, angles 87.6 89.6 76.0, from DFT, at this ordering's positions with shared sites taken as one
substrate  face        film plane  cells, film:substrate  area (Å²)  film's strains (%)
MgO        (1 1 1)     (0 0 1)                      1:14      106.3  +1.23 -0.88
Au         (1 1 1)     (0 0 1)                      1:14      102.1  -0.79 -2.86
substrates that match: 2 of 29
```

```
F2: P-1, a b c 10.534 10.598 12.997, angles 99.5 98.3 100.1, from DFT, at this ordering's positions with shared sites taken as one
substrate  face        film plane  cells, film:substrate  area (Å²)  film's strains (%)
GaAs       (1 1 1)     (0 0 1)                       1:8      110.6  +2.02 -1.40
Ge         (1 1 1)     (0 0 1)                       1:8      110.7  +2.11 -1.32
substrates that match: 2 of 29
```

```
F3: C2, a b c 19.121 10.673 15.669, angles 90.0 120.2 90.0, from DFT, at this ordering's positions with shared sites taken as one
substrate  face        film plane  cells, film:substrate  area (Å²)  film's strains (%)
AlN        (0 0 0 1)   (0 0 1)                      1:12      100.0  +0.66 -2.68
Cu         (1 1 1)     (0 0 1)                      1:19      104.3  +2.83 -0.59
substrates that match: 2 of 29
```

```
S458: P-1, a b c 10.553 12.968 13.006, angles 61.5 66.4 89.9, from DFT
substrates that match: 0 of 29
```

```
S477: P1, a b c 9.391 9.557 9.835, angles 101.6 90.7 113.9, from DFT
substrate  face        film plane  cells, film:substrate  area (Å²)  film's strains (%)
MgO        (1 1 0)     (1 -1 0)                      1:8       99.2  +1.02 -1.45
substrates that match: 1 of 29
```

```
S456: P1, a b c 10.670 11.557 13.179, angles 102.7 112.8 99.4, from DFT
substrates that match: 0 of 29
```

```
S467: P1, a b c 10.539 12.459 12.840, angles 65.6 68.1 87.1, from DFT
substrates that match: 0 of 29
```

```
S457: P1, a b c 10.346 12.141 12.565, angles 111.3 106.2 92.1, from DFT
substrates that match: 0 of 29
```

```
S465: P1, a b c 10.562 10.697 15.582, angles 78.0 72.7 60.5, from DFT
substrate  face        film plane  cells, film:substrate  area (Å²)  film's strains (%)
SiC        (0 0 0 1)   (0 0 1)                      1:12       98.2  +0.82 -0.98
MgO        (1 1 1)     (0 0 1)                      1:13       98.7  +1.06 -0.75
LaAlO3     (0 0 0 1)   (0 0 1)                       1:4       99.2  +1.33 -0.48
Ge         (1 1 1)     (0 0 1)                       1:7       96.9  +0.15 -1.64
GaAs       (1 1 1)     (0 0 1)                       1:7       96.7  +0.07 -1.72
AlN        (0 0 0 1)   (0 0 1)                      1:12      100.0  +1.72 -0.10
substrates that match: 7 of 29, the first 6 shown
```

```
S504: P1, a b c 6.707 9.604 13.605, angles 78.5 77.7 70.7, from DFT
substrate  face        film plane  cells, film:substrate  area (Å²)  film's strains (%)
CaF2       (1 1 1)     (0 1 0)                       1:7       88.8  +1.78 -2.13
Si         (1 1 1)     (0 1 0)                       1:7       89.5  +2.19 -1.73
GaP        (1 1 1)     (0 1 0)                       1:7       89.7  +2.27 -1.65
MgO        (0 0 1)     (0 1 -1)                     1:13      113.9  +1.96 -2.57
substrates that match: 4 of 29
```

```
S503: P1, a b c 7.215 9.848 11.931, angles 91.2 95.6 107.5, from DFT
substrate  face        film plane  cells, film:substrate  area (Å²)  film's strains (%)
InP        (1 1 1)     (0 1 -1)                      1:7      105.0  +1.18 -2.44
Au         (1 1 1)     (1 0 0)                      1:16      116.6  +2.29 -2.94
substrates that match: 2 of 29
```

```
S515: P1, a b c 9.370 9.698 18.488, angles 86.3 79.5 85.3, from DFT
substrates that match: 0 of 29
```

```
S588: P1, a b c 6.613 9.312 14.370, angles 95.6 93.2 106.4, from DFT
substrate  face        film plane  cells, film:substrate  area (Å²)  film's strains (%)
MgF2       (0 0 1)     (0 1 -1)                      1:5      105.6  +1.66 -1.77
TiO2       (0 0 1)     (0 1 -1)                      1:5      105.0  +1.38 -2.03
CdTe       (0 0 1)     (0 1 -1)                      1:5      106.4  +2.05 -1.39
KBr        (0 0 1)     (0 1 -1)                      1:5      106.8  +2.26 -1.19
Cu         (1 1 1)     (0 1 0)                      1:17       93.3  +1.10 -2.71
substrates that match: 5 of 29
```

Those substrates' conventional cells, in Å, as relaxed in r²SCAN+rVV10:
```
MgO      Fm-3m     4.187 4.187 4.187
Au       Fm-3m     4.103 4.103 4.103
GaAs     F-43m     5.649 5.649 5.649
Ge       Fd-3m     5.654 5.654 5.654
AlN      P6_3mc    3.101 3.101 4.969
Cu       Fm-3m     3.561 3.561 3.561
SiC      P6_3mc    3.074 3.074 10.063
LaAlO3   R-3c      5.351 5.351 13.075
CaF2     Fm-3m     5.413 5.413 5.413
Si       Fd-3m     5.434 5.434 5.434
GaP      F-43m     5.439 5.439 5.439
InP      F-43m     5.887 5.887 5.887
MgF2     P4_2/mnm  4.595 4.595 3.030
TiO2     P4_2/mnm  4.583 4.583 2.951
CdTe     F-43m     6.523 6.523 6.523
KBr      Fm-3m     6.537 6.537 6.537
```
